# The search for the structures of BaSrMo3PbO9

The nominal charges in BaSrMo3PbO9 are Ba +2, Sr +2, Mo +4, Pb +2 and O -2. A search relaxed 28957 starts, in cells of up to 60 atoms, and found 2625 distinct states, numbered from the lowest. These energies come from a learned interatomic potential, not from DFT, and are for static structures at zero pressure. They are in meV per atom above the lowest state. A structure is given by its space group, its conventional cell in Å and degrees, and one atom of each site, with its Wyckoff position and fractional coordinates. Wave vectors and meshes refer to the primitive cell that was calculated, which isn't always the one printed. An atom's neighbours are those within 1.2 times the distance of its nearest, with each distance scaled by the two atoms' covalent radii, and any within the sum of those radii.

## The course of the search

Of the states, 1237 lie within 5 meV/atom of the lowest, 1237 within 10, 1250 within 25, 1260 within 50 and 1381 within 100. After the first search, 3 more lineages each began from starts of their own, and then all were merged. Before the merger the first search ended at 0.0 meV/atom, and the others at 0.0, +0.2 and 0.0. No start reached the lowest state directly: it came from changing or reordering another. Within 50 meV/atom of it, starts reached 1251 states, 706 of them only once and 174 twice. By the Chao1 estimate about 1422 more in that range were missed.

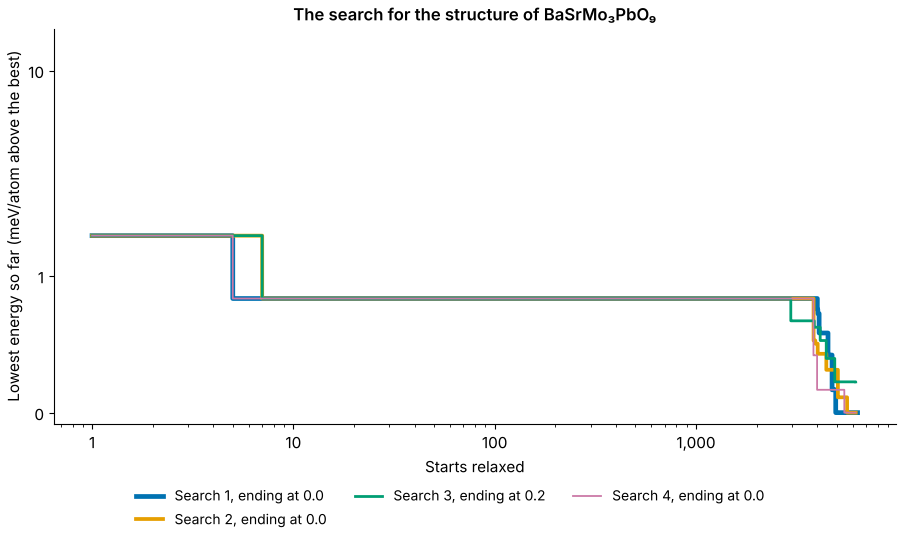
The lowest energy against the number of starts in 4 independent searches, which ended at 0.0, 0.0, 0.2 and 0.0 meV/atom above the lowest state. They were then merged, and 3,960 more starts, not shown, found nothing lower. The energy axis is linear up to 1 meV/atom and logarithmic above.

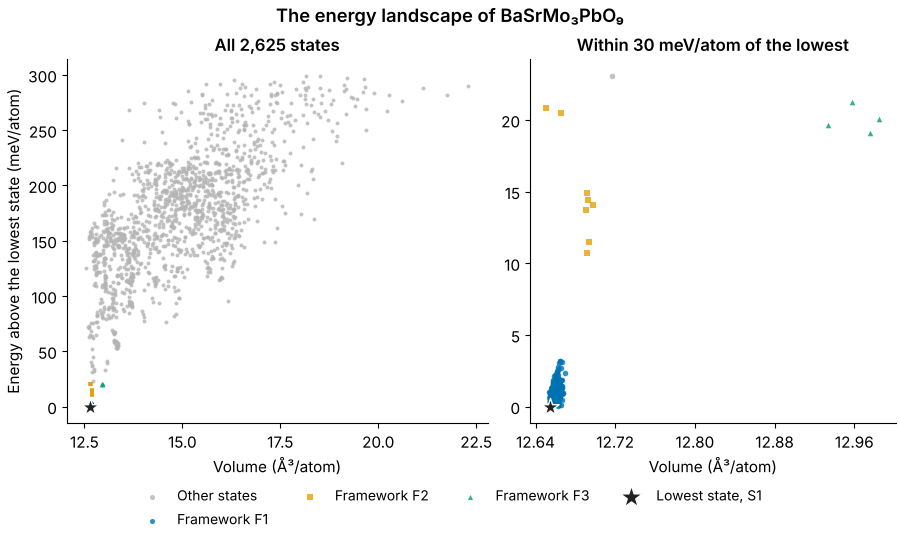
The energy and volume of the 2,625 states that the search relaxed fully, of which 1,250 lie within 30 meV/atom of the lowest. The lowest, S1, has space group P4/nmm and 12.65 Å³/atom. Only the lower starts were followed to the end, so high states are under-counted. A framework's colour marks any state that loosely matches its geometry, in a cell of any size.

## The low-lying structures

S1, with 30 atoms in the cell that was calculated:
P4/nmm (origin choice 1); a 5.635, b 5.635, c 11.958, α 90.0, β 90.0, γ 90.0
Ba 2c 0.000 0.500 0.668
Sr 2c 0.000 0.500 0.002
Mo 2b 0.000 0.000 0.500
Mo 4f 0.000 0.000 0.836
Pb 2c 0.000 0.500 0.333
O 4f 0.000 0.000 0.668
O 2a 0.000 0.000 0.000
O 8j 0.251 0.751 0.838
O 4e 0.750 0.250 0.500
Ba has 12 O at 2.82–2.85 Å; Sr has 12 O at 2.75–2.82 Å; Mo has 6 O at 1.96–2.01 Å; Pb has 12 O at 2.82–2.85 Å.
Volume 12.65 Å³/atom. Energy 0.0 meV/atom.
By those neighbours, the Ba polyhedra share corners with one another and form sheets; the Sr polyhedra share corners and faces with one another and form sheets; the Mo polyhedra share corners with one another and form a three-dimensional network; the Pb polyhedra share corners with one another and form sheets. All the bonds between cations and anions together form a three-dimensional network.

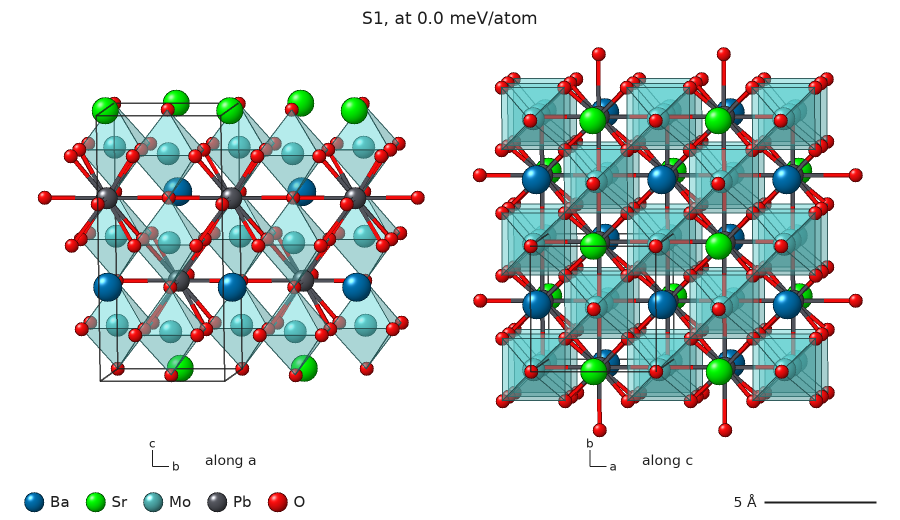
S1, at 0.0 meV/atom, seen along a (left) and along c (right), with its conventional cell outlined. Polyhedra are drawn round Mo, and the bonds of Ba and Sr are left out.

S2, with 60 atoms in the cell that was calculated:
P21/c; a 23.938, b 5.634, c 5.634, α 90.0, β 90.0, γ 90.0
Ba 4e 0.415 0.500 0.500
Sr 4e 0.248 0.500 0.500
Mo 2c 0.000 0.500 0.000
Mo 4e 0.167 0.500 0.000
Mo 2d 0.500 0.000 0.500
Mo 4e 0.669 0.000 0.501
Pb 4e 0.919 0.000 0.000
O 4e 0.917 0.999 0.501
O 4e 0.000 0.201 0.799
O 4e 0.168 0.253 0.747
O 4e 0.168 0.753 0.753
O 4e 0.751 0.000 0.501
O 4e 0.415 0.500 0.000
O 4e 0.500 0.750 0.250
O 4e 0.670 0.750 0.250
O 4e 0.670 0.250 0.251
Ba has 12 O at 2.81–2.86 Å; Sr has 12 O at 2.73–2.82 Å; Mo has 6 O at 1.96–2.03 Å; Pb has 10 O at 2.52–2.90 Å.
Volume 12.66 Å³/atom. Energy +0.1 meV/atom.
By those neighbours, the Ba polyhedra share corners and faces with one another and form sheets; the Sr polyhedra share corners and faces with one another and form sheets; the Mo polyhedra share corners with one another and form a three-dimensional network; the Pb polyhedra share corners, edges and faces with one another and form sheets. All the bonds between cations and anions together form a three-dimensional network.

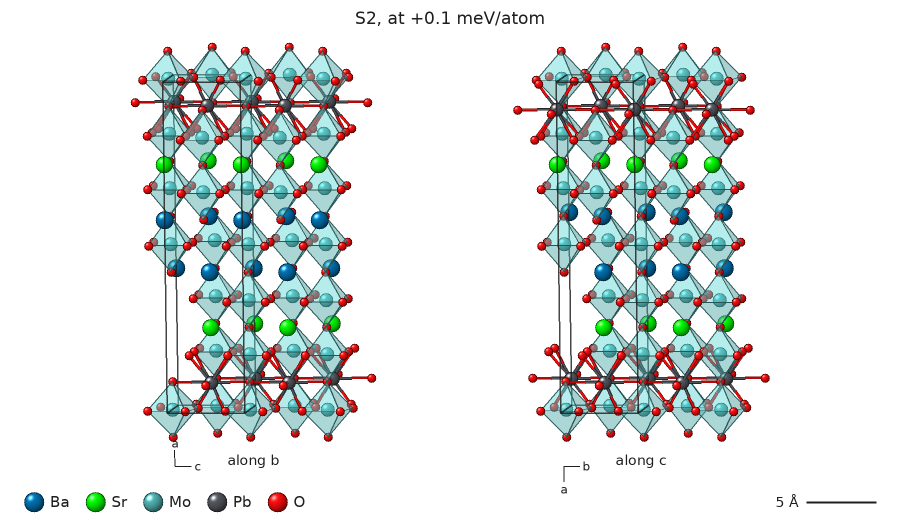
S2, at +0.1 meV/atom, seen along b (left) and along c (right), with its conventional cell outlined. Polyhedra are drawn round Mo, and the bonds of Ba and Sr are left out.

S3, with 60 atoms in the cell that was calculated:
C2/m; a 15.937, b 7.967, c 11.969, α 90.0, β 90.0, γ 90.0
Ba 4i 0.751 0.000 0.168
Ba 4i 0.501 0.000 0.831
Sr 4i 0.749 0.000 0.502
Sr 2d 0.000 0.500 0.500
Sr 2c 0.000 0.000 0.500
Mo 8j 0.625 0.750 0.337
Mo 8j 0.874 0.251 0.001
Mo 8j 0.875 0.249 0.335
Pb 4i 0.744 0.500 0.170
Pb 4i 0.996 0.000 0.840
O 8j 0.625 0.751 0.501
O 4i 0.625 0.000 0.337
O 8j 0.750 0.748 0.337
O 8j 0.625 0.744 0.168
O 4i 0.875 0.500 0.000
O 4g 0.000 0.246 0.000
O 8j 0.000 0.249 0.661
O 4i 0.875 0.500 0.338
O 8j 0.875 0.250 0.169
O 4i 0.625 0.500 0.001
O 4e 0.750 0.250 0.000
O 4i 0.626 0.500 0.661
O 4i 0.625 0.500 0.339
Ba has 12 O at 2.80–2.86 Å; Sr has 12 O at 2.76–2.83 Å; Mo has 6 O at 1.96–2.03 Å; Pb has 12 O at 2.71–2.98 Å.
Volume 12.66 Å³/atom. Energy +0.1 meV/atom.
By those neighbours, the Ba polyhedra share corners and faces with one another and form sheets; the Sr polyhedra share corners and faces with one another and form sheets; the Mo polyhedra share corners with one another and form a three-dimensional network; the Pb polyhedra share corners and faces with one another and form sheets. All the bonds between cations and anions together form a three-dimensional network.

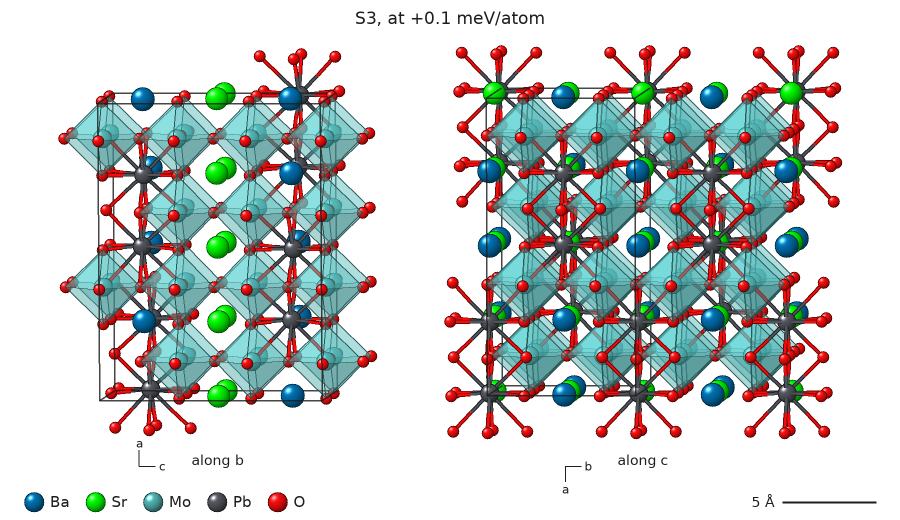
S3, at +0.1 meV/atom, seen along b (left) and along c (right), with its conventional cell outlined. Polyhedra are drawn round Mo, and the bonds of Ba and Sr are left out.

S4, with 60 atoms in the cell that was calculated:
C2/m; a 24.587, b 5.635, c 11.271, α 90.0, β 103.3, γ 90.0
Ba 4i 0.334 0.000 0.165
Ba 4i 0.334 0.500 0.419
Sr 4i 0.001 0.500 0.252
Sr 2a 0.000 0.000 0.000
Sr 2c 0.000 0.000 0.500
Mo 4i 0.251 0.500 0.124
Mo 4i 0.082 0.500 0.041
Mo 4i 0.082 0.000 0.291
Mo 4i 0.418 0.500 0.208
Mo 4i 0.249 0.500 0.623
Mo 4i 0.082 0.500 0.540
Pb 4i 0.167 0.500 0.323
Pb 4i 0.333 0.500 0.907
O 4i 0.334 0.000 0.914
O 8j 0.249 0.250 0.249
O 8j 0.081 0.250 0.166
O 2b 0.000 0.500 0.000
O 8j 0.419 0.750 0.084
O 4i 0.334 0.500 0.167
O 4e 0.250 0.750 0.000
O 4i 0.166 0.000 0.330
O 4i 0.500 0.500 0.249
O 4i 0.334 0.000 0.417
O 8j 0.081 0.250 0.665
O 2d 0.000 0.500 0.500
O 8j 0.419 0.750 0.585
O 4f 0.250 0.750 0.500
Ba has 12 O at 2.82–2.86 Å; Sr has 12 O at 2.75–2.84 Å; Mo has 6 O at 1.96–2.03 Å; Pb has 12 O at 2.67–2.93 Å.
Volume 12.67 Å³/atom. Energy +0.1 meV/atom.
By those neighbours, the Ba polyhedra share corners and faces with one another and form sheets; the Sr polyhedra share corners and faces with one another and form sheets; the Mo polyhedra share corners with one another and form a three-dimensional network; the Pb polyhedra share corners and faces with one another and form sheets. All the bonds between cations and anions together form a three-dimensional network.

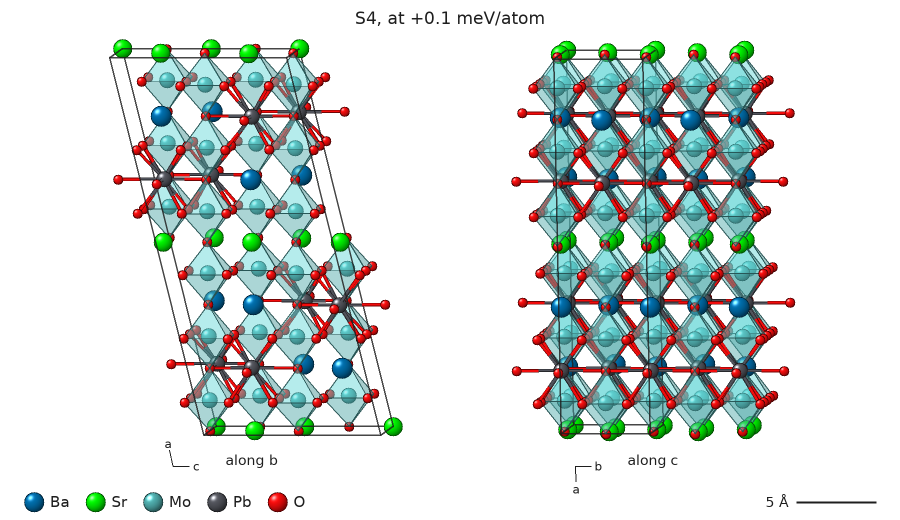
S4, at +0.1 meV/atom, seen along b (left) and along c (right), with its conventional cell outlined. Polyhedra are drawn round Mo, and the bonds of Ba and Sr are left out.

S5, with 30 atoms in the cell that was calculated:
I4/mmm; a 5.634, b 5.634, c 23.918, α 90.0, β 90.0, γ 90.0
Ba 4e 0.000 0.000 0.834
Sr 2b 0.500 0.500 0.000
Sr 2a 0.000 0.000 0.000
Mo 8g 0.000 0.500 0.918
Mo 4d 0.000 0.500 0.750
Pb 4e 0.000 0.000 0.666
O 8g 0.000 0.500 0.834
O 16m 0.749 0.749 0.919
O 8f 0.750 0.750 0.750
O 4c 0.500 0.000 0.000
Ba has 12 O at 2.82–2.85 Å; Sr has 12 O at 2.77–2.82 Å; Mo has 6 O at 1.96–2.01 Å; Pb has 12 O at 2.82–2.85 Å.
Volume 12.65 Å³/atom. Energy +0.2 meV/atom.
By those neighbours, the Ba polyhedra share corners with one another and form sheets; the Sr polyhedra share corners and faces with one another and form sheets; the Mo polyhedra share corners with one another and form a three-dimensional network; the Pb polyhedra share corners with one another and form sheets. All the bonds between cations and anions together form a three-dimensional network.

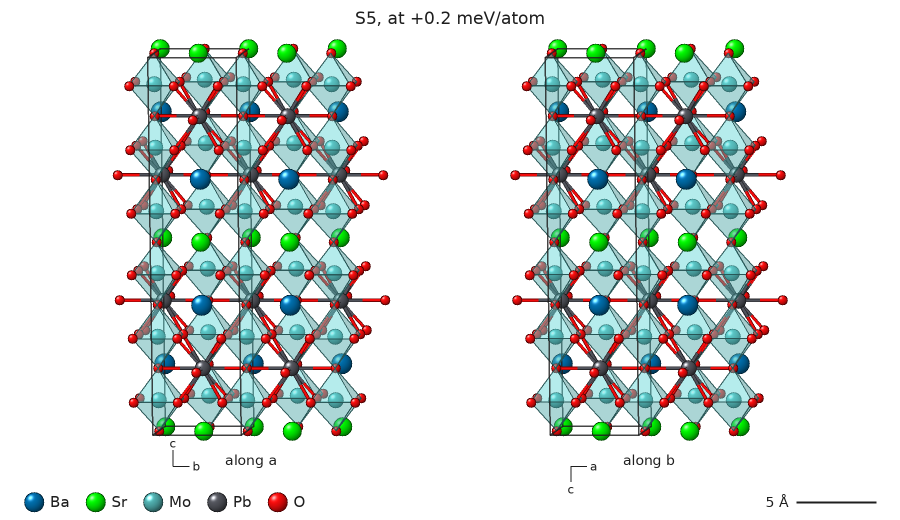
S5, at +0.2 meV/atom, seen along a (left) and along b (right), with its conventional cell outlined. Polyhedra are drawn round Mo, and the bonds of Ba and Sr are left out.

S6, with 60 atoms in the cell that was calculated:
Cmme; a 7.967, b 15.936, c 11.965, α 90.0, β 90.0, γ 90.0
Ba 8m 0.000 0.376 0.832
Sr 8m 0.500 0.376 0.502
Mo 8n 0.750 0.250 0.664
Mo 4e 0.750 0.250 0.000
Mo 8l 0.750 0.000 0.665
Mo 4a 0.750 0.000 0.000
Pb 8m 0.500 0.372 0.833
O 4f 0.250 0.250 0.500
O 4g 0.000 0.250 0.662
O 16o 0.749 0.375 0.662
O 8n 0.745 0.250 0.832
O 4g 0.000 0.250 0.000
O 8j 0.750 0.375 0.000
O 4b 0.250 0.000 0.500
O 8m 0.000 0.000 0.662
O 8l 0.750 0.000 0.832
O 4c 0.000 0.000 0.000
O 4g 0.500 0.250 0.662
Ba has 12 O at 2.80–2.86 Å; Sr has 12 O at 2.75–2.82 Å; Mo has 6 O at 1.96–2.02 Å; Pb has 12 O at 2.75–2.89 Å.
Volume 12.66 Å³/atom. Energy +0.2 meV/atom.
By those neighbours, the Ba polyhedra share corners and faces with one another and form sheets; the Sr polyhedra share corners and faces with one another and form sheets; the Mo polyhedra share corners with one another and form a three-dimensional network; the Pb polyhedra share corners and faces with one another and form sheets. All the bonds between cations and anions together form a three-dimensional network.

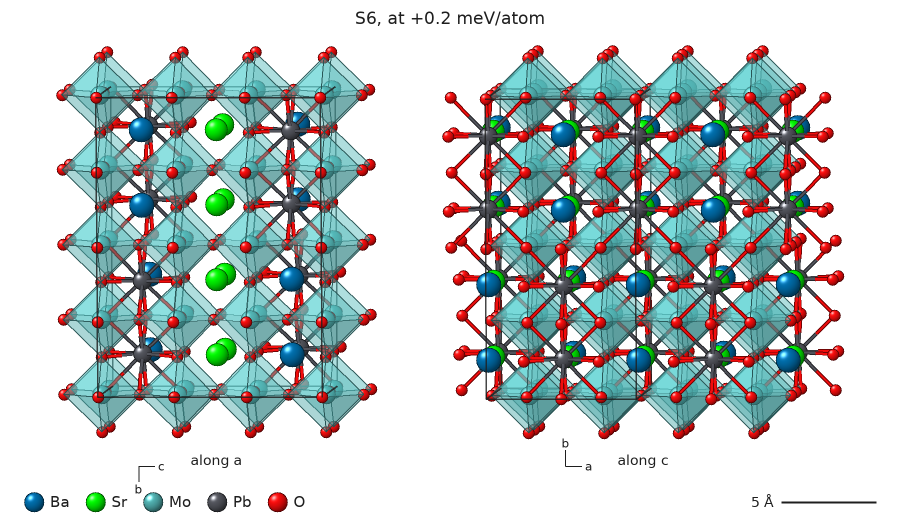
S6, at +0.2 meV/atom, seen along a (left) and along c (right), with its conventional cell outlined. Polyhedra are drawn round Mo, and the bonds of Ba and Sr are left out.

S7, with 45 atoms in the cell that was calculated:
Cm; a 16.902, b 5.635, c 13.223, α 90.0, β 115.2, γ 90.0
Ba 2a 0.163 0.000 0.998
Ba 2a 0.941 0.000 0.334
Ba 2a 0.110 0.500 0.334
Sr 2a 0.053 0.000 0.666
Sr 2a 0.887 0.500 0.666
Sr 2a 0.219 0.500 0.668
Mo 2a 0.053 0.000 0.166
Mo 2a 0.165 0.000 0.502
Mo 2a 0.274 0.000 0.830
Mo 2a 0.885 0.500 0.166
Mo 2a 0.998 0.500 0.502
Mo 2a 0.108 0.500 0.831
Mo 2a 0.719 0.000 0.165
Mo 2a 0.831 0.000 0.502
Mo 2a 0.941 0.000 0.830
Pb 2a 0.493 0.000 0.000
Pb 2a 0.775 0.500 0.333
Pb 2a 0.335 0.500 0.000
O 4b 0.969 0.250 0.164
O 2a 0.332 0.000 0.998
O 4b 0.082 0.250 0.505
O 2a 0.110 0.000 0.334
O 4b 0.190 0.250 0.828
O 2a 0.220 0.000 0.666
O 4b 0.803 0.750 0.166
O 2a 0.163 0.500 0.998
O 4b 0.915 0.749 0.504
O 2a 0.941 0.500 0.334
O 4b 0.023 0.750 0.828
O 2a 0.053 0.500 0.667
O 4b 0.636 0.250 0.166
O 2a 0.495 0.500 0.998
O 4b 0.249 0.751 0.504
O 2a 0.776 0.000 0.334
O 4b 0.357 0.750 0.829
O 2a 0.886 0.000 0.666
Ba has 12 O at 2.80–2.86 Å; Sr has 12 O at 2.75–2.83 Å; Mo has 6 O at 1.96–2.03 Å; Pb has 12 O at 2.71–2.89 Å.
Volume 12.66 Å³/atom. Energy +0.2 meV/atom.
By those neighbours, the Ba polyhedra share corners and faces with one another and form sheets; the Sr polyhedra share corners and faces with one another and form sheets; the Mo polyhedra share corners with one another and form a three-dimensional network; the Pb polyhedra share corners and faces with one another and form sheets. All the bonds between cations and anions together form a three-dimensional network.

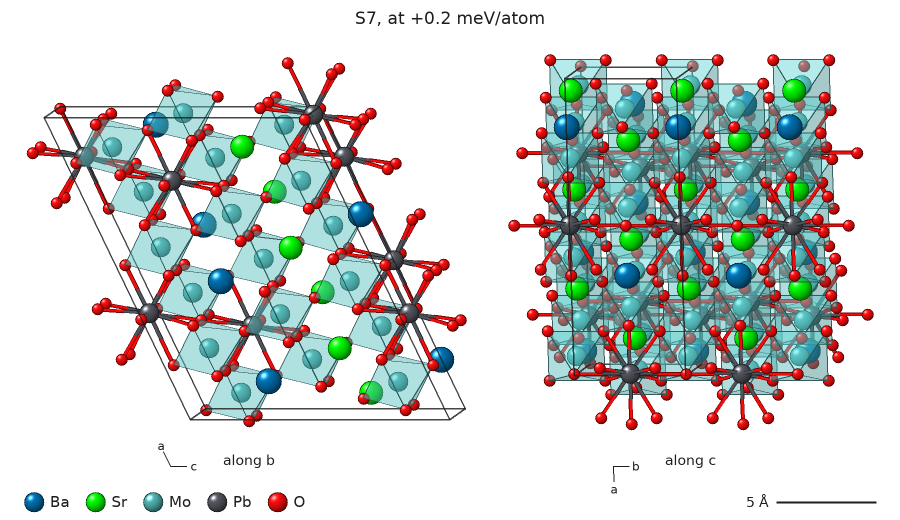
S7, at +0.2 meV/atom, seen along b (left) and along c (right), with its conventional cell outlined. Polyhedra are drawn round Mo, and the bonds of Ba and Sr are left out.

S8, with 60 atoms in the cell that was calculated:
P2/m; a 11.267, b 5.636, c 13.225, α 90.0, β 115.2, γ 90.0
Ba 2n 0.836 0.500 0.168
Ba 2m 0.418 0.000 0.831
Sr 1h 0.500 0.500 0.500
Sr 2m 0.247 0.000 0.498
Sr 1f 0.000 0.500 0.500
Mo 2m 0.751 0.000 0.001
Mo 2m 0.918 0.000 0.335
Mo 1b 0.000 0.500 0.000
Mo 2n 0.168 0.500 0.336
Mo 2m 0.582 0.000 0.663
Mo 1e 0.500 0.500 0.000
Mo 2n 0.667 0.500 0.336
Pb 2n 0.669 0.500 0.834
Pb 2m 0.908 0.000 0.835
O 2m 0.835 0.000 0.168
O 1g 0.500 0.000 0.500
O 4o 0.794 0.750 0.339
O 2n 0.086 0.500 0.168
O 4o 0.045 0.750 0.338
O 4o 0.125 0.249 0.001
O 4o 0.706 0.750 0.662
O 2m 0.670 0.000 0.832
O 1c 0.000 0.000 0.500
O 2n 0.251 0.500 0.500
O 4o 0.543 0.251 0.338
O 4o 0.626 0.251 0.999
O 2n 0.583 0.500 0.168
Ba has 12 O at 2.82–2.86 Å; Sr has 12 O at 2.75–2.84 Å; Mo has 6 O at 1.96–2.03 Å; Pb has 12 O at 2.67–2.93 Å.
Volume 12.66 Å³/atom. Energy +0.3 meV/atom.
By those neighbours, the Ba polyhedra share corners and faces with one another and form chains; the Sr polyhedra share corners and faces with one another and form sheets; the Mo polyhedra share corners with one another and form a three-dimensional network; the Pb polyhedra share corners and faces with one another and form chains. All the bonds between cations and anions together form a three-dimensional network.

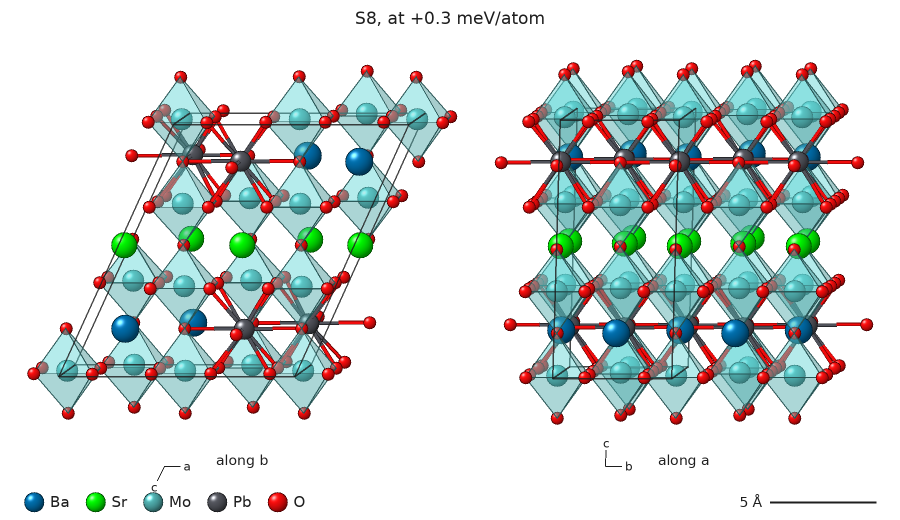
S8, at +0.3 meV/atom, seen along b (left) and along a (right), with its conventional cell outlined. Polyhedra are drawn round Mo, and the bonds of Ba and Sr are left out.

S9, with 60 atoms in the cell that was calculated:
C2/m; a 24.584, b 5.636, c 11.267, α 90.0, β 103.2, γ 90.0
Ba 4i 0.084 0.000 0.294
Ba 4i 0.416 0.000 0.960
Sr 4i 0.251 0.000 0.376
Sr 4i 0.251 0.500 0.126
Mo 4i 0.499 0.000 0.749
Mo 4i 0.332 0.000 0.665
Mo 4i 0.168 0.000 0.083
Mo 2c 0.000 0.000 0.500
Mo 4i 0.332 0.000 0.166
Mo 4i 0.168 0.000 0.584
Mo 2a 0.000 0.000 0.000
Pb 4i 0.083 0.000 0.789
Pb 4i 0.418 0.000 0.450
O 4i 0.084 0.000 0.041
O 8j 0.000 0.249 0.874
O 4i 0.416 0.000 0.707
O 8j 0.331 0.750 0.790
O 4i 0.250 0.000 0.124
O 8j 0.000 0.749 0.624
O 8j 0.331 0.250 0.540
O 4i 0.250 0.500 0.375
O 8j 0.169 0.249 0.958
O 4i 0.084 0.000 0.545
O 4i 0.416 0.000 0.212
O 8j 0.331 0.750 0.291
Ba has 12 O at 2.82–2.86 Å; Sr has 12 O at 2.76–2.83 Å; Mo has 6 O at 1.96–2.02 Å; Pb has 12 O at 2.67–2.92 Å.
Volume 12.66 Å³/atom. Energy +0.3 meV/atom.
By those neighbours, the Ba polyhedra share corners and faces with one another and form chains; the Sr polyhedra share corners and faces with one another and form sheets; the Mo polyhedra share corners with one another and form a three-dimensional network; the Pb polyhedra share corners and faces with one another and form chains. All the bonds between cations and anions together form a three-dimensional network.

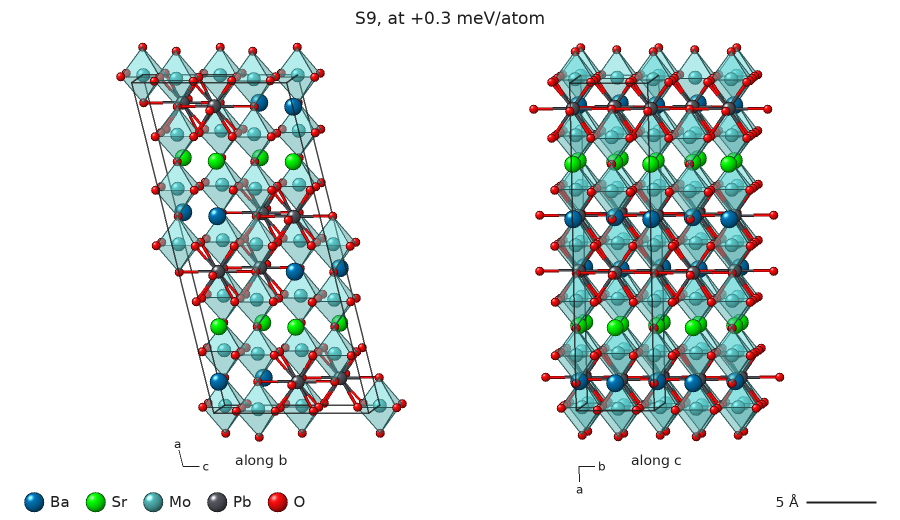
S9, at +0.3 meV/atom, seen along b (left) and along c (right), with its conventional cell outlined. Polyhedra are drawn round Mo, and the bonds of Ba and Sr are left out.

S10, with 45 atoms in the cell that was calculated:
Cm; a 16.903, b 5.635, c 13.223, α 90.0, β 115.2, γ 90.0
Ba 2a 0.996 0.500 0.996
Ba 2a 0.441 0.500 0.333
Ba 2a 0.610 0.000 0.334
Sr 2a 0.385 0.000 0.663
Sr 2a 0.720 0.000 0.667
Sr 2a 0.553 0.500 0.667
Mo 2a 0.552 0.500 0.164
Mo 2a 0.665 0.500 0.501
Mo 2a 0.607 0.000 0.829
Mo 2a 0.386 0.000 0.165
Mo 2a 0.498 0.000 0.501
Mo 2a 0.441 0.500 0.830
Mo 2a 0.219 0.500 0.165
Mo 2a 0.332 0.500 0.501
Mo 2a 0.774 0.500 0.829
Pb 2a 0.827 0.000 0.997
Pb 2a 0.272 0.000 0.329
Pb 2a 0.169 0.000 0.002
O 4b 0.469 0.749 0.164
O 2a 0.665 0.000 0.997
O 4b 0.582 0.750 0.503
O 2a 0.610 0.500 0.333
O 4b 0.523 0.250 0.827
O 2a 0.553 0.000 0.665
O 4b 0.302 0.248 0.163
O 2a 0.996 0.000 0.996
O 4b 0.415 0.250 0.504
O 2a 0.441 0.000 0.333
O 4b 0.856 0.249 0.827
O 2a 0.386 0.500 0.665
O 4b 0.137 0.752 0.165
O 2a 0.828 0.500 0.997
O 4b 0.749 0.250 0.503
O 2a 0.275 0.500 0.333
O 4b 0.690 0.751 0.828
O 2a 0.719 0.500 0.665
Ba has 12 O at 2.80–2.86 Å; Sr has 12 O at 2.75–2.82 Å; Mo has 6 O at 1.96–2.03 Å; Pb has 12 O at 2.73–2.92 Å.
Volume 12.66 Å³/atom. Energy +0.3 meV/atom.
By those neighbours, the Ba polyhedra share corners and faces with one another and form sheets; the Sr polyhedra share corners and faces with one another and form sheets; the Mo polyhedra share corners with one another and form a three-dimensional network; the Pb polyhedra share corners and faces with one another and form sheets. All the bonds between cations and anions together form a three-dimensional network.

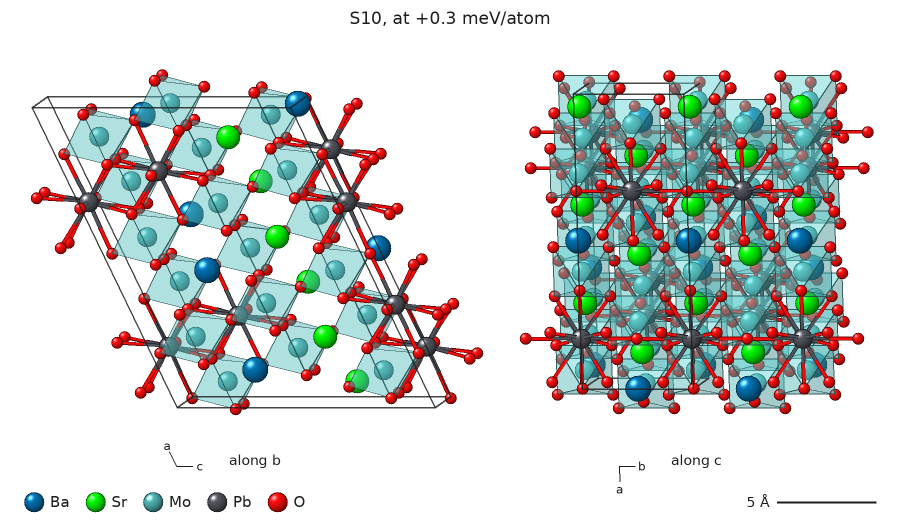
S10, at +0.3 meV/atom, seen along b (left) and along c (right), with its conventional cell outlined. Polyhedra are drawn round Mo, and the bonds of Ba and Sr are left out.

S11, with 60 atoms in the cell that was calculated:
Cm; a 24.578, b 5.635, c 11.268, α 90.0, β 103.3, γ 90.0
Ba 2a 0.003 0.000 0.336
Ba 2a 0.002 0.500 0.082
Ba 2a 0.334 0.500 0.249
Ba 2a 0.334 0.500 0.750
Sr 2a 0.169 0.000 0.417
Sr 2a 0.168 0.500 0.167
Sr 2a 0.169 0.000 0.917
Sr 2a 0.167 0.500 0.665
Mo 2a 0.418 0.000 0.292
Mo 2a 0.250 0.000 0.208
Mo 2a 0.086 0.000 0.125
Mo 2a 0.418 0.500 0.041
Mo 2a 0.250 0.500 0.458
Mo 2a 0.086 0.500 0.377
Mo 2a 0.418 0.000 0.792
Mo 2a 0.251 0.000 0.708
Mo 2a 0.086 0.000 0.626
Mo 2a 0.418 0.500 0.542
Mo 2a 0.250 0.500 0.957
Mo 2a 0.086 0.500 0.875
Pb 2a 0.336 0.000 0.499
Pb 2a 0.002 0.000 0.828
Pb 2a 0.335 0.000 0.002
Pb 2a 0.500 0.000 0.589
O 2a 0.002 0.000 0.083
O 4b 0.418 0.752 0.418
O 2a 0.334 0.000 0.250
O 4b 0.249 0.751 0.332
O 2a 0.168 0.000 0.166
O 4b 0.088 0.750 0.251
O 2a 0.002 0.500 0.335
O 4b 0.418 0.249 0.166
O 2a 0.334 0.500 0.500
O 4b 0.249 0.249 0.082
O 2a 0.168 0.500 0.417
O 4b 0.087 0.250 0.000
O 2a 0.002 0.000 0.587
O 4b 0.418 0.750 0.916
O 2a 0.334 0.000 0.749
O 4b 0.249 0.751 0.832
O 2a 0.168 0.000 0.667
O 4b 0.087 0.750 0.751
O 2a 0.002 0.500 0.831
O 4b 0.419 0.248 0.666
O 2a 0.334 0.500 0.999
O 4b 0.249 0.249 0.582
O 2a 0.168 0.500 0.916
O 4b 0.087 0.250 0.502
Ba has 12 O at 2.81–2.86 Å; Sr has 12 O at 2.75–2.83 Å; Mo has 6 O at 1.96–2.02 Å; Pb has 12 O at 2.72–2.92 Å.
Volume 12.66 Å³/atom. Energy +0.3 meV/atom.
By those neighbours, the Ba polyhedra share corners and faces with one another and form sheets; the Sr polyhedra share corners and faces with one another and form sheets; the Mo polyhedra share corners with one another and form a three-dimensional network; the Pb polyhedra share corners and faces with one another and form sheets. All the bonds between cations and anions together form a three-dimensional network.

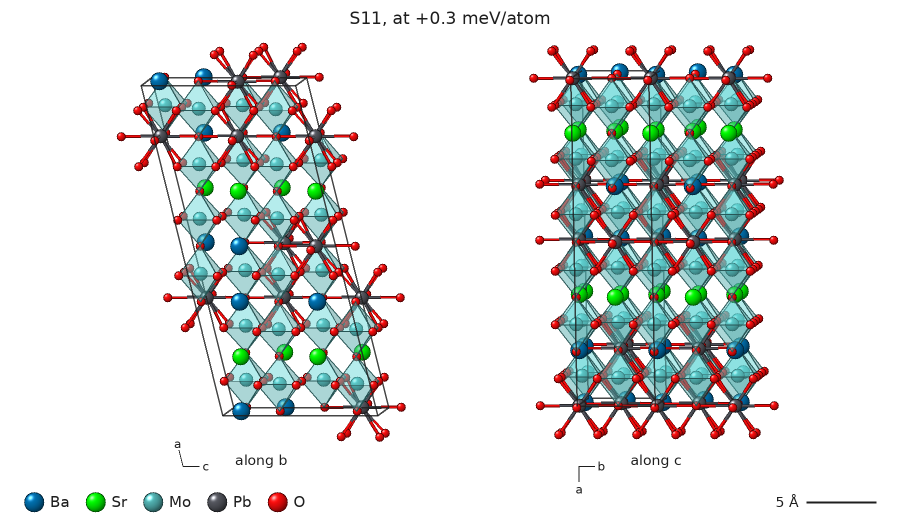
S11, at +0.3 meV/atom, seen along b (left) and along c (right), with its conventional cell outlined. Polyhedra are drawn round Mo, and the bonds of Ba and Sr are left out.

S12, with 60 atoms in the cell that was calculated:
Imma; a 7.967, b 7.969, c 23.919, α 90.0, β 90.0, γ 90.0
Ba 4e 0.000 0.750 0.000
Ba 4e 0.500 0.250 0.333
Sr 4e 0.500 0.750 0.167
Sr 4e 0.000 0.250 0.499
Mo 8g 0.250 0.501 0.250
Mo 16j 0.253 0.501 0.083
Pb 4e 0.500 0.750 0.333
Pb 4e 0.000 0.250 0.334
O 16j 0.254 0.503 0.167
O 8f 0.256 0.500 0.000
O 8h 0.500 0.502 0.083
O 8h 0.000 0.504 0.250
O 8h 0.000 0.502 0.084
O 4d 0.250 0.750 0.250
O 8i 0.256 0.750 0.083
O 8i 0.256 0.250 0.083
O 4c 0.750 0.250 0.250
Ba has 12 O at 2.81–2.86 Å; Sr has 12 O at 2.77–2.82 Å; Mo has 6 O at 1.97–2.01 Å; Pb has 12 O at 2.77–2.87 Å.
Volume 12.65 Å³/atom. Energy +0.3 meV/atom.
By those neighbours, the Ba polyhedra share corners and faces with one another and form a three-dimensional network; the Sr polyhedra share corners and faces with one another and form a three-dimensional network; the Mo polyhedra share corners with one another and form a three-dimensional network; the Pb polyhedra share corners with one another and form sheets. All the bonds between cations and anions together form a three-dimensional network.

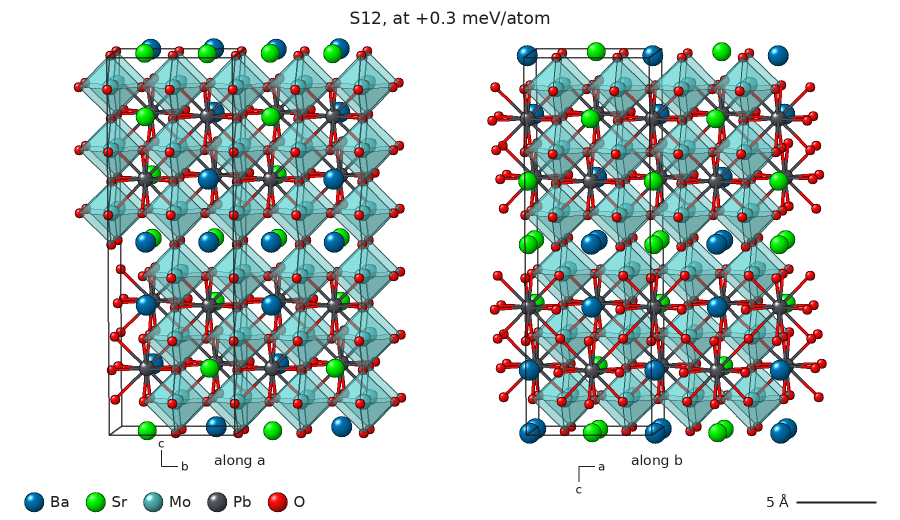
S12, at +0.3 meV/atom, seen along a (left) and along b (right), with its conventional cell outlined. Polyhedra are drawn round Mo, and the bonds of Ba and Sr are left out.

S13, with 60 atoms in the cell that was calculated:
C2/m; a 24.587, b 5.636, c 11.267, α 90.0, β 103.2, γ 90.0
Ba 4i 0.084 0.000 0.044
Ba 4i 0.416 0.000 0.210
Sr 4i 0.250 0.000 0.123
Sr 4i 0.250 0.000 0.626
Mo 2b 0.000 0.500 0.000
Mo 4i 0.332 0.000 0.915
Mo 4i 0.168 0.000 0.833
Mo 4i 0.001 0.000 0.750
Mo 2d 0.000 0.500 0.500
Mo 4i 0.332 0.000 0.416
Mo 4i 0.168 0.000 0.335
Pb 4i 0.082 0.000 0.532
Pb 4i 0.417 0.000 0.705
O 4i 0.084 0.000 0.792
O 8j 0.000 0.251 0.126
O 4i 0.416 0.000 0.957
O 8j 0.331 0.750 0.040
O 4i 0.250 0.000 0.874
O 8j 0.331 0.250 0.790
O 8j 0.169 0.250 0.709
O 4i 0.084 0.000 0.296
O 8j 0.500 0.749 0.624
O 4i 0.416 0.000 0.461
O 8j 0.331 0.750 0.540
O 4i 0.250 0.000 0.375
Ba has 12 O at 2.82–2.87 Å; Sr has 12 O at 2.76–2.84 Å; Mo has 6 O at 1.96–2.03 Å; Pb has 12 O at 2.67–2.92 Å.
Volume 12.66 Å³/atom. Energy +0.3 meV/atom.
By those neighbours, the Ba polyhedra share corners and faces with one another and form chains; the Sr polyhedra share corners and faces with one another and form sheets; the Mo polyhedra share corners with one another and form a three-dimensional network; the Pb polyhedra share corners and faces with one another and form chains. All the bonds between cations and anions together form a three-dimensional network.

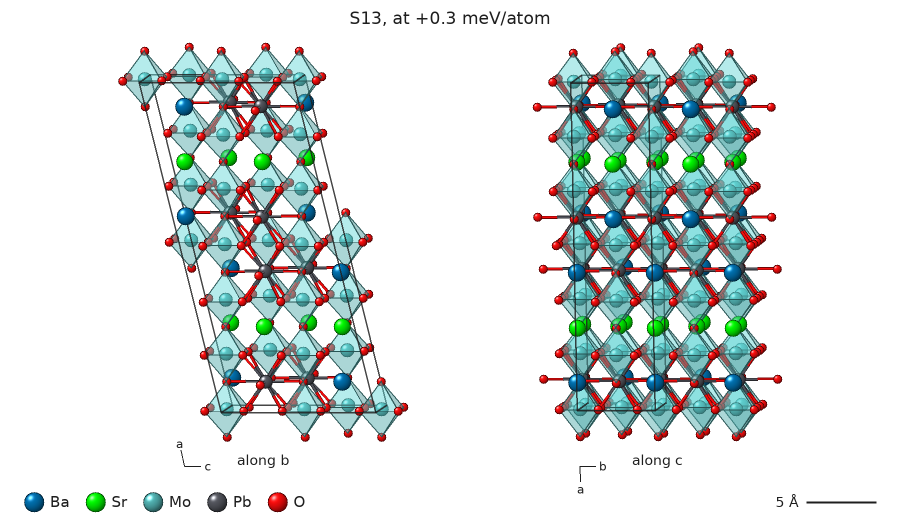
S13, at +0.3 meV/atom, seen along b (left) and along c (right), with its conventional cell outlined. Polyhedra are drawn round Mo, and the bonds of Ba and Sr are left out.

S14, with 60 atoms in the cell that was calculated:
Pmma; a 7.970, b 7.966, c 11.959, α 90.0, β 90.0, γ 90.0
Ba 2e 0.250 0.000 0.499
Ba 2e 0.250 0.000 0.834
Sr 2f 0.250 0.500 0.165
Sr 2f 0.250 0.500 0.502
Mo 8l 0.001 0.253 0.333
Mo 4g 0.000 0.252 0.000
Pb 2e 0.250 0.000 0.167
Pb 2f 0.250 0.500 0.834
O 4h 0.000 0.256 0.500
O 8l 0.997 0.254 0.833
O 4j 0.502 0.500 0.666
O 4i 0.498 0.000 0.332
O 2b 0.500 0.500 0.000
O 4k 0.750 0.255 0.334
O 4k 0.750 0.255 0.667
O 4k 0.250 0.254 0.001
O 2a 0.500 0.000 0.000
Ba has 12 O at 2.81–2.86 Å; Sr has 12 O at 2.77–2.83 Å; Mo has 6 O at 1.97–2.01 Å; Pb has 12 O at 2.79–2.85 Å.
Volume 12.65 Å³/atom. Energy +0.3 meV/atom.
By those neighbours, the Ba polyhedra share corners and faces with one another and form sheets; the Sr polyhedra share corners and faces with one another and form sheets; the Mo polyhedra share corners with one another and form a three-dimensional network; the Pb polyhedra share corners with one another and form sheets. All the bonds between cations and anions together form a three-dimensional network.

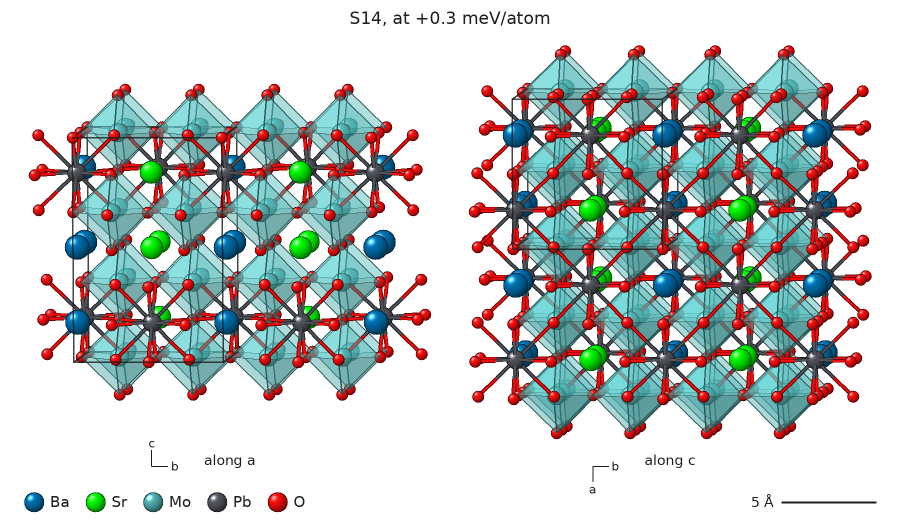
S14, at +0.3 meV/atom, seen along a (left) and along c (right), with its conventional cell outlined. Polyhedra are drawn round Mo, and the bonds of Ba and Sr are left out.

S15, with 45 atoms in the cell that was calculated:
Cm; a 16.902, b 5.635, c 13.224, α 90.0, β 115.2, γ 90.0
Ba 2a 0.164 0.000 0.998
Ba 2a 0.944 0.000 0.335
Ba 2a 0.332 0.500 0.997
Sr 2a 0.055 0.000 0.666
Sr 2a 0.888 0.500 0.666
Sr 2a 0.219 0.500 0.663
Mo 2a 0.054 0.000 0.166
Mo 2a 0.166 0.000 0.501
Mo 2a 0.276 0.000 0.829
Mo 2a 0.888 0.500 0.167
Mo 2a 0.999 0.500 0.501
Mo 2a 0.109 0.500 0.830
Mo 2a 0.721 0.000 0.166
Mo 2a 0.833 0.000 0.502
Mo 2a 0.942 0.000 0.830
Pb 2a 0.998 0.500 0.001
Pb 2a 0.774 0.500 0.334
Pb 2a 0.113 0.500 0.329
O 4b 0.972 0.252 0.166
O 2a 0.333 0.000 0.998
O 4b 0.084 0.250 0.504
O 2a 0.112 0.000 0.334
O 4b 0.192 0.250 0.827
O 2a 0.221 0.000 0.665
O 4b 0.804 0.749 0.166
O 2a 0.164 0.500 0.998
O 4b 0.917 0.749 0.504
O 2a 0.944 0.500 0.334
O 4b 0.025 0.750 0.827
O 2a 0.054 0.500 0.665
O 4b 0.638 0.248 0.167
O 2a 0.498 0.500 0.998
O 4b 0.250 0.750 0.503
O 2a 0.776 0.000 0.334
O 4b 0.359 0.751 0.827
O 2a 0.888 0.000 0.666
Ba has 12 O at 2.80–2.86 Å; Sr has 12 O at 2.75–2.83 Å; Mo has 6 O at 1.96–2.03 Å; Pb has 12 O at 2.73–2.92 Å.
Volume 12.66 Å³/atom. Energy +0.4 meV/atom.
By those neighbours, the Ba polyhedra share corners and faces with one another and form sheets; the Sr polyhedra share corners and faces with one another and form sheets; the Mo polyhedra share corners with one another and form a three-dimensional network; the Pb polyhedra share corners and faces with one another and form sheets. All the bonds between cations and anions together form a three-dimensional network.

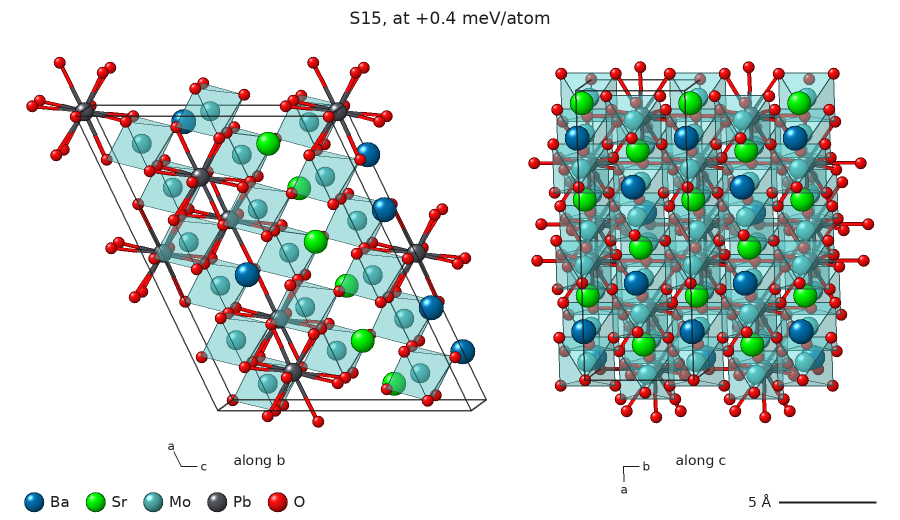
S15, at +0.4 meV/atom, seen along b (left) and along c (right), with its conventional cell outlined. Polyhedra are drawn round Mo, and the bonds of Ba and Sr are left out.

S16, with 60 atoms in the cell that was calculated:
Pmm2; a 5.635, b 11.271, c 11.958, α 90.0, β 90.0, γ 90.0
Ba 2g 0.000 0.748 0.331
Ba 1c 0.500 0.000 0.331
Ba 1d 0.500 0.500 0.667
Sr 2g 0.000 0.250 0.997
Sr 1d 0.500 0.500 0.001
Sr 1c 0.500 0.000 0.998
Mo 1a 0.000 0.000 0.500
Mo 1b 0.000 0.500 0.163
Mo 2h 0.500 0.749 0.500
Mo 2h 0.500 0.251 0.163
Mo 1b 0.000 0.500 0.834
Mo 2h 0.500 0.250 0.834
Mo 1b 0.000 0.500 0.500
Mo 1a 0.000 0.000 0.163
Mo 1a 0.000 0.000 0.835
Pb 2g 0.000 0.755 0.666
Pb 1c 0.500 0.000 0.665
Pb 1d 0.500 0.500 0.333
O 1a 0.000 0.000 0.331
O 1b 0.000 0.500 0.999
O 2h 0.500 0.250 0.999
O 2h 0.500 0.748 0.331
O 4i 0.250 0.125 0.160
O 4i 0.750 0.875 0.502
O 4i 0.250 0.125 0.836
O 4i 0.749 0.376 0.161
O 4i 0.750 0.625 0.500
O 4i 0.249 0.374 0.837
O 1a 0.000 0.000 0.668
O 2h 0.500 0.751 0.668
O 1b 0.000 0.500 0.331
O 1a 0.000 0.000 0.999
O 1b 0.000 0.500 0.668
Ba has 12 O at 2.80–2.86 Å; Sr has 12 O at 2.76–2.82 Å; Mo has 6 O at 1.96–2.02 Å; Pb has 12 O at 2.76–2.88 Å.
Volume 12.66 Å³/atom. Energy +0.4 meV/atom.
By those neighbours, the Ba polyhedra share corners and faces with one another and form sheets; the Sr polyhedra share corners and faces with one another and form sheets; the Mo polyhedra share corners with one another and form a three-dimensional network; the Pb polyhedra share corners and faces with one another and form sheets. All the bonds between cations and anions together form a three-dimensional network.

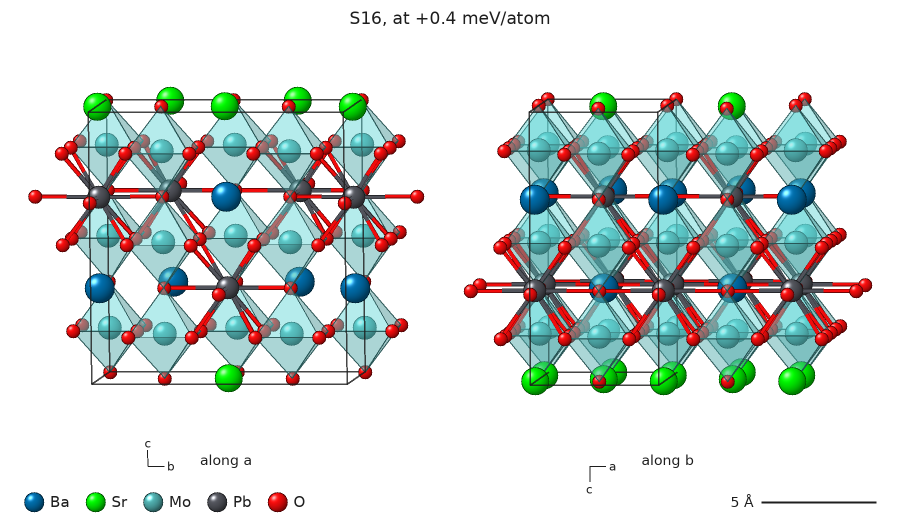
S16, at +0.4 meV/atom, seen along a (left) and along b (right), with its conventional cell outlined. Polyhedra are drawn round Mo, and the bonds of Ba and Sr are left out.

S17, with 60 atoms in the cell that was calculated:
Imm2; a 7.968, b 7.970, c 23.914, α 90.0, β 90.0, γ 90.0
Ba 2b 0.000 0.500 0.809
Ba 2a 0.000 0.000 0.642
Ba 2a 0.000 0.000 0.974
Ba 2a 0.500 0.500 0.641
Sr 2b 0.500 0.000 0.808
Sr 2b 0.500 0.000 0.976
Sr 2a 0.500 0.500 0.974
Sr 2b 0.000 0.500 0.976
Mo 8e 0.251 0.250 0.892
Mo 8e 0.751 0.751 0.558
Mo 8e 0.749 0.250 0.725
Pb 2b 0.000 0.500 0.640
Pb 2a 0.000 0.000 0.807
Pb 2a 0.500 0.500 0.808
Pb 2b 0.500 0.000 0.642
O 4c 0.747 0.500 0.893
O 4d 0.000 0.752 0.726
O 8e 0.252 0.252 0.975
O 8e 0.750 0.249 0.641
O 8e 0.254 0.248 0.809
O 4c 0.750 0.000 0.556
O 4d 0.000 0.251 0.892
O 4c 0.749 0.500 0.725
O 4c 0.754 0.500 0.557
O 4d 0.500 0.249 0.893
O 4d 0.000 0.250 0.557
O 4c 0.255 0.000 0.892
O 4c 0.253 0.000 0.726
O 4d 0.500 0.246 0.557
O 4d 0.500 0.752 0.726
Ba has 12 O at 2.80–2.86 Å; Sr has 12 O at 2.75–2.83 Å; Mo has 6 O at 1.98–2.01 Å; Pb has 12 O at 2.77–2.87 Å.
Volume 12.65 Å³/atom. Energy +0.4 meV/atom.
By those neighbours, the Ba polyhedra share corners and faces with one another and form a three-dimensional network; the Sr polyhedra share corners and faces with one another and form sheets; the Mo polyhedra share corners with one another and form a three-dimensional network; the Pb polyhedra share corners with one another and form sheets. All the bonds between cations and anions together form a three-dimensional network.

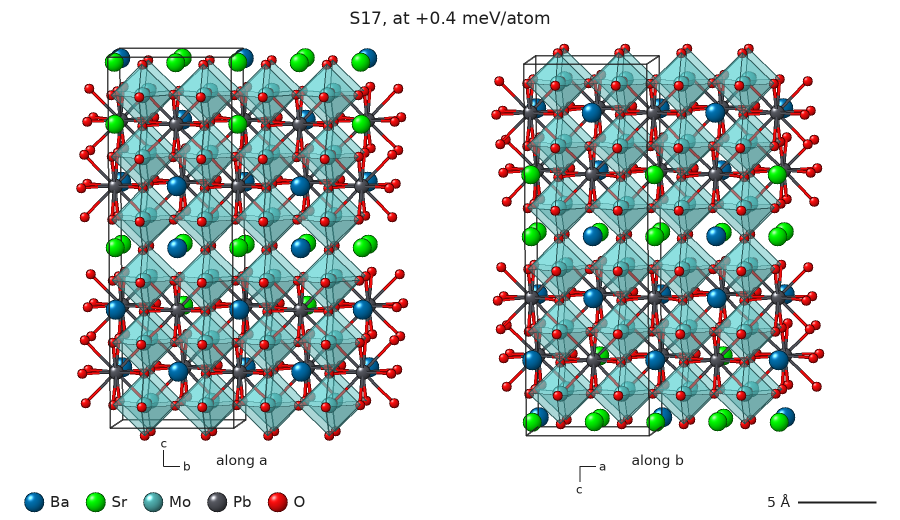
S17, at +0.4 meV/atom, seen along a (left) and along b (right), with its conventional cell outlined. Polyhedra are drawn round Mo, and the bonds of Ba and Sr are left out.

S18, with 60 atoms in the cell that was calculated:
Cmmm; a 7.967, b 23.920, c 7.969, α 90.0, β 90.0, γ 90.0
Ba 4i 0.000 0.167 0.000
Ba 2a 0.000 0.000 0.000
Ba 2d 0.000 0.000 0.500
Sr 2b 0.500 0.000 0.000
Sr 4j 0.500 0.833 0.500
Sr 2c 0.500 0.000 0.500
Mo 8m 0.750 0.750 0.251
Mo 16r 0.253 0.083 0.251
Pb 4j 0.000 0.832 0.500
Pb 4i 0.500 0.166 0.000
O 16r 0.746 0.833 0.747
O 4e 0.750 0.750 0.000
O 8n 0.000 0.750 0.255
O 8p 0.255 0.083 0.000
O 8n 0.000 0.084 0.748
O 8o 0.744 0.000 0.750
O 8q 0.744 0.917 0.500
O 8n 0.500 0.917 0.252
O 4f 0.750 0.750 0.500
Ba has 12 O at 2.81–2.86 Å; Sr has 12 O at 2.77–2.83 Å; Mo has 6 O at 1.97–2.01 Å; Pb has 12 O at 2.77–2.87 Å.
Volume 12.65 Å³/atom. Energy +0.4 meV/atom.

S19, with 60 atoms in the cell that was calculated:
Cmc21; a 23.926, b 11.265, c 5.636, α 90.0, β 90.0, γ 90.0
Ba 8b 0.916 0.374 0.910
Sr 8b 0.749 0.625 0.410
Mo 4a 0.000 0.374 0.410
Mo 8b 0.832 0.374 0.410
Mo 4a 0.000 0.125 0.910
Mo 8b 0.832 0.124 0.910
Pb 8b 0.582 0.622 0.411
O 8b 0.916 0.373 0.410
O 8b 0.750 0.625 0.910
O 8b 0.831 0.500 0.160
O 8b 0.916 0.123 0.910
O 8b 0.831 0.249 0.161
O 4a 0.000 0.000 0.660
O 8b 0.669 0.500 0.660
O 8b 0.831 0.249 0.660
O 4a 0.000 0.248 0.163
O 4a 0.000 0.248 0.659
O 4a 0.000 0.500 0.660
Ba has 12 O at 2.82–2.85 Å; Sr has 12 O at 2.76–2.82 Å; Mo has 6 O at 1.96–2.01 Å; Pb has 12 O at 2.75–2.89 Å.
Volume 12.66 Å³/atom. Energy +0.4 meV/atom.

S20, with 60 atoms in the cell that was calculated:
Amm2; a 7.970, b 7.968, c 23.914, α 90.0, β 90.0, γ 90.0
Ba 2b 0.500 0.000 0.011
Ba 2b 0.500 0.000 0.179
Ba 2b 0.500 0.000 0.345
Ba 2a 0.000 0.500 0.011
Sr 2b 0.500 0.500 0.178
Sr 2a 0.000 0.500 0.346
Sr 2a 0.000 0.000 0.178
Sr 2a 0.000 0.500 0.178
Mo 8f 0.250 0.749 0.428
Mo 8f 0.249 0.251 0.096
Mo 8f 0.752 0.748 0.261
Pb 2a 0.000 0.000 0.344
Pb 2b 0.500 0.500 0.013
Pb 2b 0.500 0.500 0.344
Pb 2a 0.000 0.000 0.011
O 8f 0.754 0.746 0.344
O 4e 0.500 0.749 0.428
O 4c 0.249 0.000 0.427
O 8f 0.250 0.251 0.012
O 4e 0.500 0.255 0.096
O 4c 0.754 0.000 0.096
O 8f 0.753 0.747 0.178
O 4d 0.000 0.747 0.261
O 4c 0.247 0.500 0.260
O 4d 0.000 0.747 0.428
O 4c 0.247 0.500 0.428
O 4d 0.000 0.750 0.097
O 4c 0.250 0.500 0.097
O 4e 0.500 0.255 0.261
O 4c 0.755 0.000 0.261
Ba has 12 O at 2.81–2.86 Å; Sr has 12 O at 2.77–2.84 Å; Mo has 6 O at 1.98–2.01 Å; Pb has 12 O at 2.78–2.86 Å.
Volume 12.65 Å³/atom. Energy +0.4 meV/atom.

S21, with 60 atoms in the cell that was calculated:
Cm; a 24.561, b 5.636, c 11.272, α 90.0, β 103.3, γ 90.0
Ba 2a 0.017 0.000 0.324
Ba 2a 0.017 0.500 0.072
Ba 2a 0.348 0.500 0.239
Ba 2a 0.349 0.500 0.739
Sr 2a 0.184 0.000 0.406
Sr 2a 0.183 0.000 0.908
Sr 2a 0.016 0.500 0.575
Sr 2a 0.182 0.500 0.656
Mo 2a 0.433 0.000 0.282
Mo 2a 0.265 0.000 0.197
Mo 2a 0.100 0.000 0.114
Mo 2a 0.433 0.500 0.031
Mo 2a 0.265 0.500 0.449
Mo 2a 0.100 0.500 0.367
Mo 2a 0.433 0.000 0.780
Mo 2a 0.265 0.000 0.697
Mo 2a 0.100 0.000 0.616
Mo 2a 0.433 0.500 0.532
Mo 2a 0.265 0.500 0.946
Mo 2a 0.100 0.500 0.863
Pb 2a 0.350 0.000 0.488
Pb 2a 0.182 0.500 0.158
Pb 2a 0.017 0.000 0.823
Pb 2a 0.349 0.000 0.991
O 2a 0.017 0.000 0.072
O 4b 0.433 0.753 0.409
O 2a 0.349 0.000 0.241
O 4b 0.264 0.752 0.324
O 4b 0.264 0.249 0.572
O 2a 0.183 0.000 0.155
O 4b 0.102 0.751 0.242
O 2a 0.017 0.500 0.326
O 4b 0.432 0.249 0.156
O 2a 0.349 0.500 0.490
O 4b 0.265 0.248 0.070
O 2a 0.183 0.500 0.409
O 4b 0.101 0.248 0.988
O 2a 0.017 0.000 0.575
O 4b 0.433 0.750 0.906
O 2a 0.349 0.000 0.739
O 4b 0.264 0.751 0.822
O 2a 0.182 0.000 0.656
O 4b 0.100 0.749 0.739
O 2a 0.017 0.500 0.819
O 4b 0.434 0.248 0.656
O 2a 0.349 0.500 0.988
O 2a 0.182 0.500 0.903
O 4b 0.101 0.252 0.492
Ba has 12 O at 2.81–2.87 Å; Sr has 12 O at 2.75–2.84 Å; Mo has 6 O at 1.97–2.01 Å; Pb has 12 O at 2.77–2.87 Å.
Volume 12.66 Å³/atom. Energy +0.4 meV/atom.

S1250, with 15 atoms in the cell that was calculated:
Pm; a 3.888, b 5.773, c 8.500, α 90.0, β 91.1, γ 90.0
Ba 1b 0.432 0.500 0.140
Sr 1a 0.457 0.000 0.463
Mo 1a 0.926 0.000 0.148
Mo 1b 0.939 0.500 0.492
Mo 1b 0.919 0.500 0.786
Pb 1a 0.308 0.000 0.831
O 2c 0.933 0.754 0.316
O 2c 0.931 0.772 0.638
O 1a 0.428 0.000 0.148
O 1b 0.424 0.500 0.802
O 2c 0.935 0.246 0.970
O 1b 0.436 0.500 0.478
Ba has 12 O at 2.80–2.89 Å; Sr has 11 O at 2.66–2.89 Å; Mo has 6 O at 1.93–2.15 Å; Pb has 5 O at 2.36–2.72 Å; Mo–Mo contacts of 2.50 Å.
Volume 12.72 Å³/atom. Energy +23.1 meV/atom.
By those neighbours, the Ba polyhedra share corners and faces with one another and form sheets; the Sr polyhedra share corners and faces with one another and form sheets; the Mo polyhedra share corners and edges with one another and form a three-dimensional network; no two Pb share an anion. All the bonds between cations and anions together form a three-dimensional network.

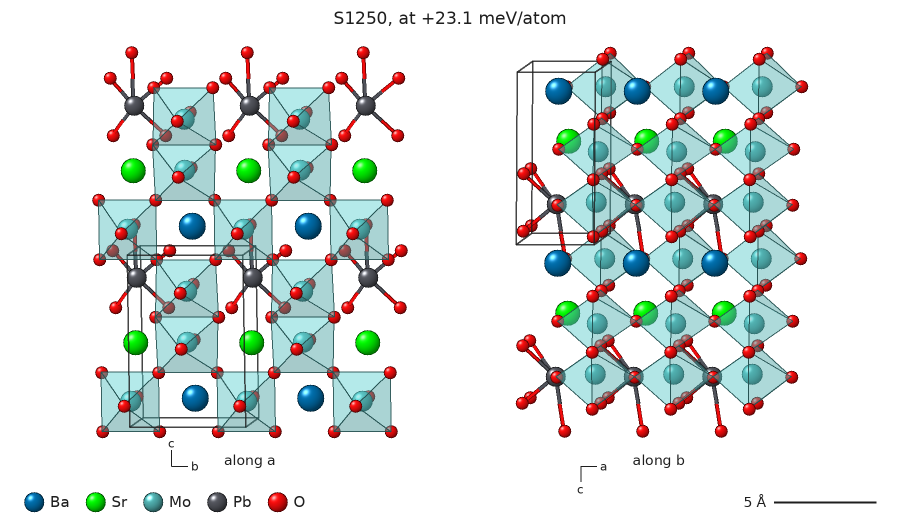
S1250, at +23.1 meV/atom, seen along a (left) and along b (right), with its conventional cell outlined. Polyhedra are drawn round Mo, and the bonds of Ba and Sr are left out.

S1253, with 15 atoms in the cell that was calculated:
P1; a 3.886, b 4.053, c 12.565, α 88.8, β 81.3, γ 90.0
Ba 0.501 0.450 0.389
Sr 0.731 0.887 0.922
Mo 0.158 0.365 0.069
Mo 0.919 0.943 0.556
Mo 0.082 0.961 0.224
Pb 0.328 0.374 0.718
O 0.844 0.974 0.722
O 0.239 0.369 0.902
O 0.163 0.873 0.060
O 0.663 0.379 0.059
O 0.079 0.456 0.231
O 0.000 0.952 0.390
O 0.420 0.945 0.555
O 0.921 0.444 0.554
O 0.579 0.949 0.230
Ba has 12 O at 2.77–2.90 Å; Sr has 9 O at 2.50–2.88 Å; Mo has 6 O at 1.94–2.08 Å; Pb has 4 O at 2.29–2.70 Å (uncounted ones from 2.79); Mo–Mo contacts of 2.50 Å.
Volume 13.04 Å³/atom. Energy +32.7 meV/atom.
By those neighbours, the Ba polyhedra share corners and faces with one another and form sheets; the Sr polyhedra share corners and faces with one another and form sheets; the Mo polyhedra share corners and edges with one another and form sheets; the Pb polyhedra share corners with one another and form chains. All the bonds between cations and anions together form a three-dimensional network.

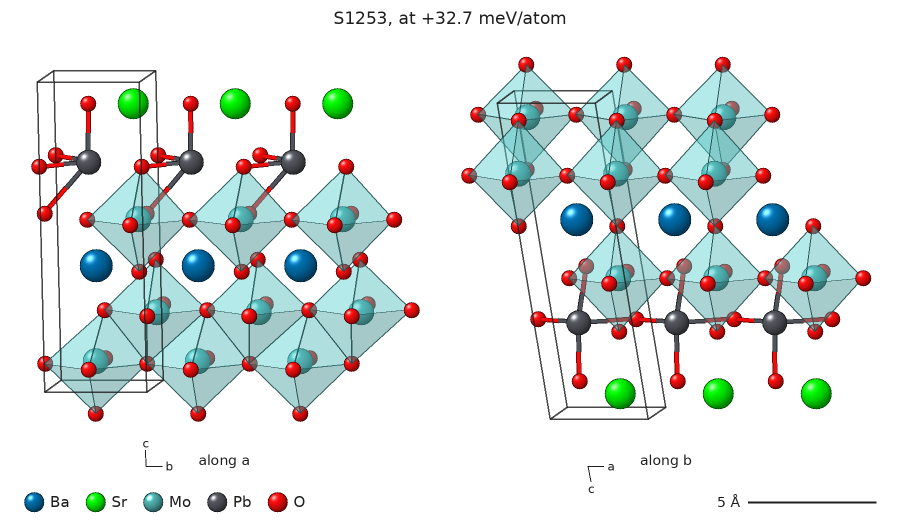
S1253, at +32.7 meV/atom, seen along a (left) and along b (right), with its conventional cell outlined. Polyhedra are drawn round Mo, and the bonds of Ba and Sr are left out.

S1254, with 30 atoms in the cell that was calculated:
Pma2; a 11.563, b 3.896, c 8.484, α 90.0, β 90.0, γ 90.0
Ba 2c 0.750 0.509 0.630
Sr 2b 0.000 0.500 0.302
Mo 2a 0.000 0.000 0.949
Mo 2a 0.000 0.000 0.651
Mo 2c 0.750 0.996 0.308
Pb 2c 0.750 0.406 0.006
O 4d 0.622 0.999 0.467
O 4d 0.876 0.012 0.136
O 4d 0.866 0.005 0.802
O 2c 0.750 0.498 0.304
O 2b 0.000 0.500 0.967
O 2b 0.000 0.500 0.637
Ba has 11 O at 2.77–2.89 Å; Sr has 12 O at 2.77–2.89 Å; Mo has 6 O at 1.94–2.14 Å; Pb has 5 O at 2.38–2.69 Å; Mo–Mo contacts of 2.53 Å.
Volume 12.74 Å³/atom. Energy +33.9 meV/atom.
By those neighbours, the Ba polyhedra share corners and faces with one another and form sheets; the Sr polyhedra share corners and faces with one another and form sheets; the Mo polyhedra share corners and edges with one another and form a three-dimensional network; no two Pb share an anion. All the bonds between cations and anions together form a three-dimensional network.

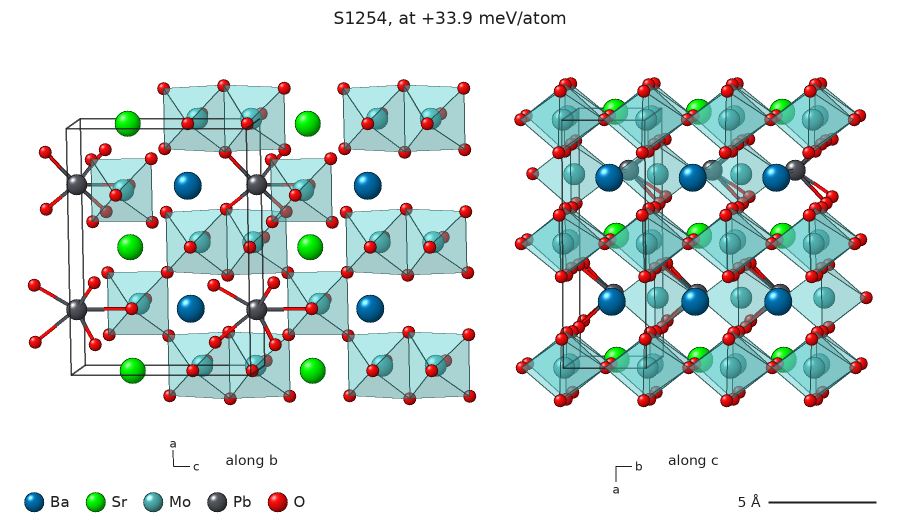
S1254, at +33.9 meV/atom, seen along b (left) and along c (right), with its conventional cell outlined. Polyhedra are drawn round Mo, and the bonds of Ba and Sr are left out.

The lowest state's formation energy from the elements is -2.258 eV per atom. It lies at +106.0 meV/atom against the lowest mixture of the competing phases that were tried. At 0 K in this potential, BaSrMo3PbO9 is unstable against decomposition into BaMoO4, SrMoO4, SrMo5O8 and Pb. In this potential, at 100, 200, 300, 450, 600, 750 and 900 K BaSrMo3PbO9 is unstable, and would split into BaMoO4, Pb, SrMo5O8 and SrMoO4.
